# The vibrations of BaTi4Ge8

BaTi4Ge8 is treated as an alloy, with no charges. These are the harmonic vibrations of its low states, in a learned interatomic potential.

## S1, at 0.0 meV/atom

Harmonic phonons, in a supercell of 104 atoms: the mean frequency is 5.28 THz and the highest 9.51 THz.
At the few wave vectors tested for instability, no mode lies below 0.3i THz.
The zero-point energy is 32.7 meV/atom. The vibrational free energy is -17.8 meV/atom at 300 K and -316.0 at 900 K, with entropies of 3.89 and 7.10 k per atom.

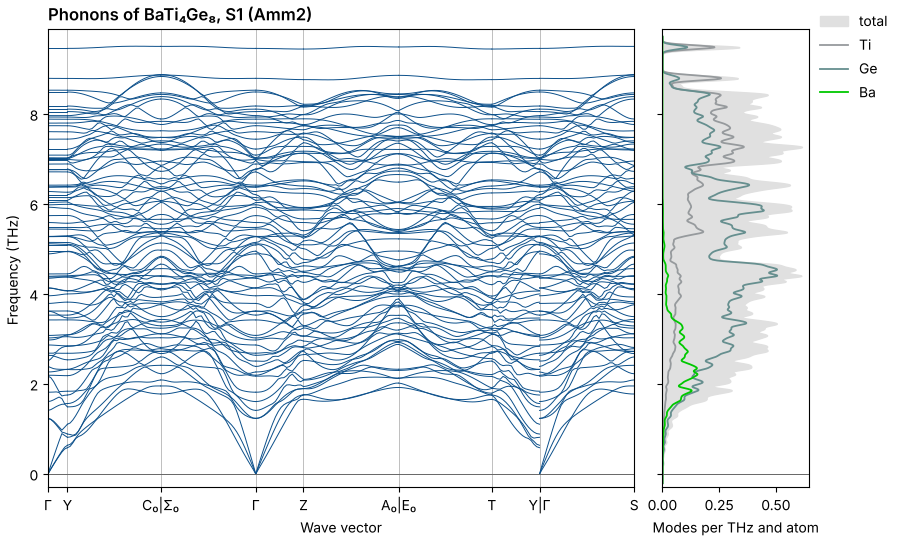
The phonon dispersion of S1, the lowest state, and its density of states by element, from finite displacements in a supercell of 1248 atoms in the learned potential, with no splitting of longitudinal and transverse optical modes at Γ. No branch is imaginary. The top tenth of the frequency range, which ends near 9.5 THz, is 70% Ti and 30% Ge by kinetic energy, and the lowest 15% of the modes are 57% Ge and 34% Ba.

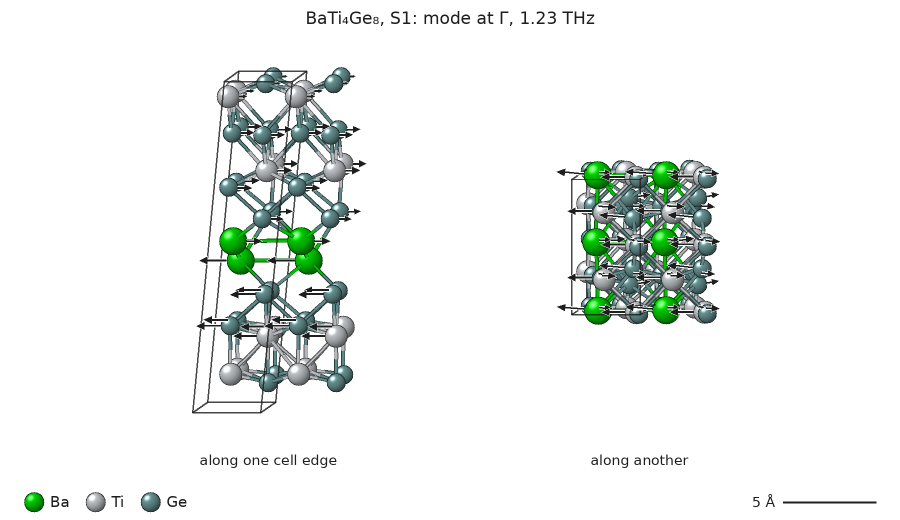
The lowest optical mode at Γ, in S1: 1.23 THz (41 cm⁻¹). By kinetic energy it is 58% Ge, 27% Ba and 15% Ti. The arrows give the atoms' displacements, much enlarged and seen along two edges of the cell. Those under 15% of the largest are left out.

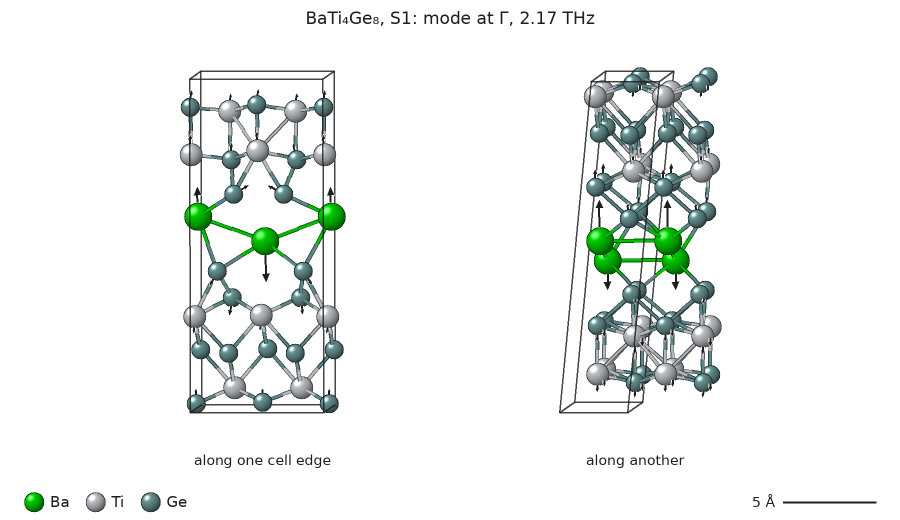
The mode at Γ in which Ba carries most of the motion, in S1: 2.17 THz (72 cm⁻¹). By kinetic energy it is 66% Ba and 26% Ge. The arrows give the atoms' displacements, much enlarged and seen along two edges of the cell. Those under 15% of the largest are left out.

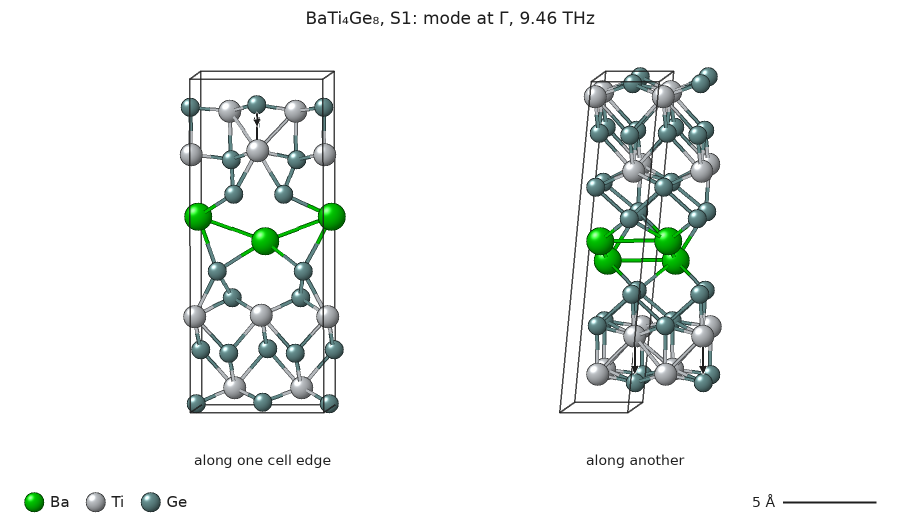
The highest mode at Γ, in S1: 9.46 THz (315 cm⁻¹). By kinetic energy it is 68% Ti and 32% Ge. The arrows give the atoms' displacements, much enlarged and seen along two edges of the cell. Those under 15% of the largest are left out.

## S2, at +6.1 meV/atom

Harmonic phonons, in a supercell of 117 atoms: the mean frequency is 5.25 THz and the highest 9.44 THz.
At the few wave vectors tested for instability, no mode lies below 0.3i THz.
The zero-point energy is 32.6 meV/atom. The vibrational free energy is -18.7 meV/atom at 300 K and -318.6 at 900 K, with entropies of 3.92 and 7.13 k per atom.

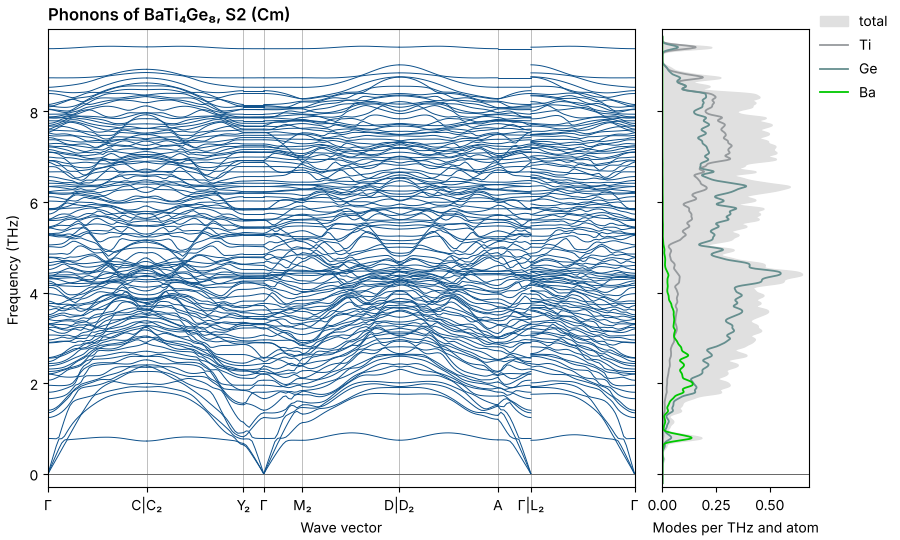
The phonon dispersion of S2, at +6.1 meV/atom, and its density of states by element, from finite displacements in a supercell of 936 atoms in the learned potential, with no splitting of longitudinal and transverse optical modes at Γ. No branch is imaginary. The top tenth of the frequency range, which ends near 9.5 THz, is 61% Ti and 39% Ge by kinetic energy, and the lowest 15% of the modes are 56% Ge and 34% Ba.

## S3, at +7.8 meV/atom

Harmonic phonons, in a supercell of 104 atoms: the mean frequency is 5.24 THz and the highest 9.19 THz.
At the few wave vectors tested for instability, no mode lies below 0.3i THz.
The zero-point energy is 32.5 meV/atom. The vibrational free energy is -18.6 meV/atom at 300 K and -318.3 at 900 K, with entropies of 3.92 and 7.13 k per atom.

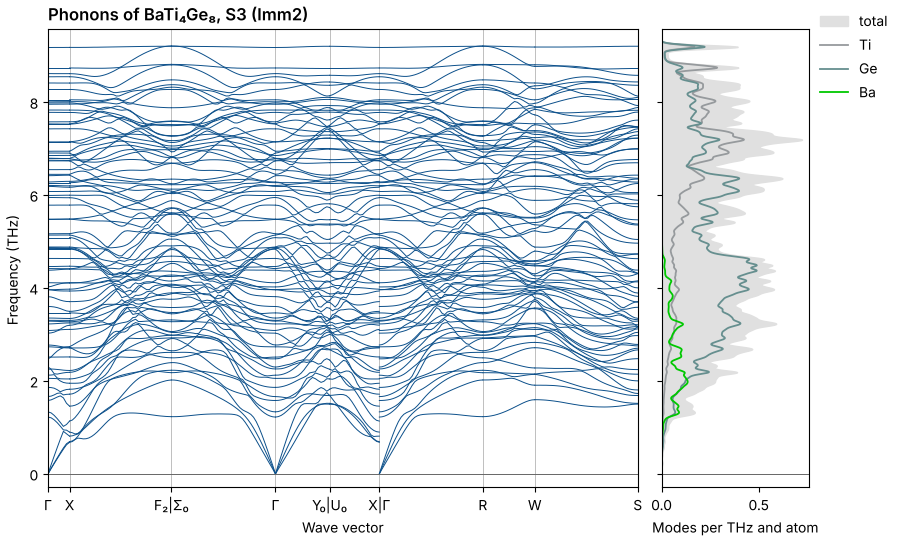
The phonon dispersion of S3, at +7.8 meV/atom, and its density of states by element, from finite displacements in a supercell of 1248 atoms in the learned potential, with no splitting of longitudinal and transverse optical modes at Γ. No branch is imaginary. The top tenth of the frequency range, which ends near 9.2 THz, is 55% Ti and 45% Ge by kinetic energy, and the lowest 15% of the modes are 58% Ge and 33% Ba.
